# Polymorphs under pressure: CeTm3Ga2, polymorph F1

DFT here is VASP in r²SCAN+rVV10.

CeTm3Ga2 is treated as an alloy, with no charges.

## The polymorphs of CeTm3Ga2 under pressure

Pressure favours the denser polymorph, since its free energy rises at a rate equal to its volume. All are counted from F1, which has the lowest free energy at 300 K among those calculated in DFT, though it need not have the lowest static energy. To first order, one that lies ΔF above it and differs in volume by ΔV overtakes it at P = −ΔF/ΔV, where one GPa times one Å³ is 6.2415 meV. The static energy ΔE gives a second estimate, without vibrations or the orderings' entropy.

No new runs are needed for this. A static energy is that of the polymorph's lowest state, as it was relaxed for the ranking in r²SCAN+rVV10 without a U and with spins started parallel, with the 4f shell of Tm in the core, with the 4f shell of Ce in the valence, with no spin–orbit coupling, and a volume is the mean over its states by their shares at 300 K. Some moments ended opposed in S304. The free energies are those of the polymorphs' ranking, which adds the learned potential's harmonic vibrations and the orderings' entropy to DFT's energies. A relaxation settles a volume only roughly, so a ΔV within a chosen 0.5%, here 0.122 Å³/atom, is taken to leave the crossing unresolved.

| polymorph | volume (Å³/atom) | ΔV (Å³/atom) | ΔF at 300 K (meV/atom) | static ΔE (meV/atom) | crossing at 300 K (GPa) | static crossing (GPa) |
| --- | --- | --- | --- | --- | --- | --- |
| F1 | 24.445 | 0.000 | 0.00 | 0.00 | — | — |
| S304 | 25.026 | +0.581 | +13.99 | +15.19 | none | none |

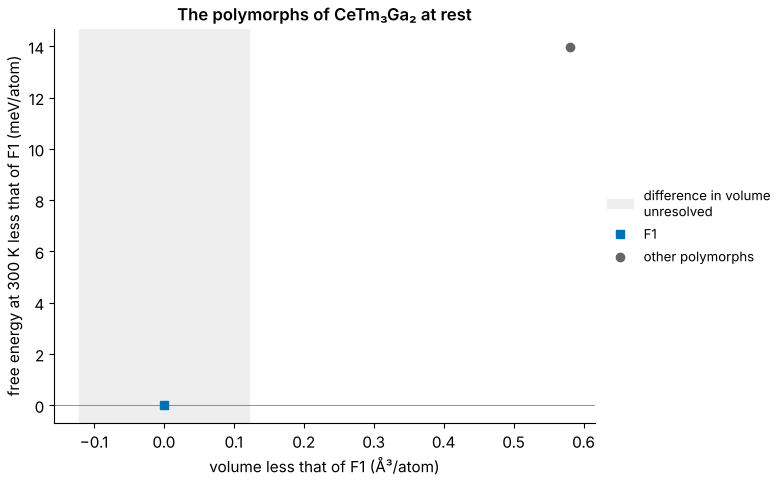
Each polymorph's free energy at 300 K against its static volume, both counted from those of F1. Pressure favours the points to the left.

First order neglects that two polymorphs may compress differently, so it holds only at a pressure that is small beside the bulk modulus. That of F1's main ordering, from its compression with the 4f shell in the core, is 59.4 GPa, and the order is followed to a fifth of it, 11.9 GPa. No polymorph that is more than 0.5% denser overtakes F1 at 300 K up to 11.9 GPa.

### How far to trust it

The thermal terms are the learned potential's and harmonic, which is poor for a polymorph with soft modes, and nothing here measures their error. The volumes are static ones at rest, so thermal expansion is left out. Only polymorphs that were calculated in DFT are compared, so a denser one that is high at rest would be missed, and so would decomposition into other compounds. The first-order comparison has no U, whose effect on that order wasn't calculated.
